# Polymorphs under pressure: BaZn3Au5, polymorph S248

DFT here is VASP in r²SCAN+rVV10.

BaZn3Au5 is treated as an alloy, with no charges.

## The polymorphs of BaZn3Au5 under pressure

Pressure favours the denser polymorph, since its free energy rises at a rate equal to its volume. All are counted from S248, which has the lowest free energy at 300 K among those calculated in DFT, though it need not have the lowest static energy. To first order, one that lies ΔF above it and differs in volume by ΔV overtakes it at P = −ΔF/ΔV, where one GPa times one Å³ is 6.2415 meV. The static energy ΔE gives a second estimate, without vibrations or the orderings' entropy.

No new runs are needed for this. A static energy is that of the polymorph's lowest state, as it was relaxed for the ranking in r²SCAN+rVV10, with no spin–orbit coupling, and a volume is the mean over its states by their shares at 300 K. The free energies are those of the polymorphs' ranking, which adds the learned potential's harmonic vibrations and the orderings' entropy to DFT's energies. A relaxation settles a volume only roughly, so a ΔV within a chosen 0.5%, here 0.101 Å³/atom, is taken to leave the crossing unresolved.

| polymorph | volume (Å³/atom) | ΔV (Å³/atom) | ΔF at 300 K (meV/atom) | static ΔE (meV/atom) | crossing at 300 K (GPa) | static crossing (GPa) |
| --- | --- | --- | --- | --- | --- | --- |
| S248 | 20.178 | 0.000 | 0.00 | 0.00 | — | — |
| F1 | 19.598 | -0.580 | +6.34 | +6.71 | 1.75 | 1.85 |
| S528 | 19.492 | -0.686 | +22.50 | +22.61 | 5.25 | 5.28 |

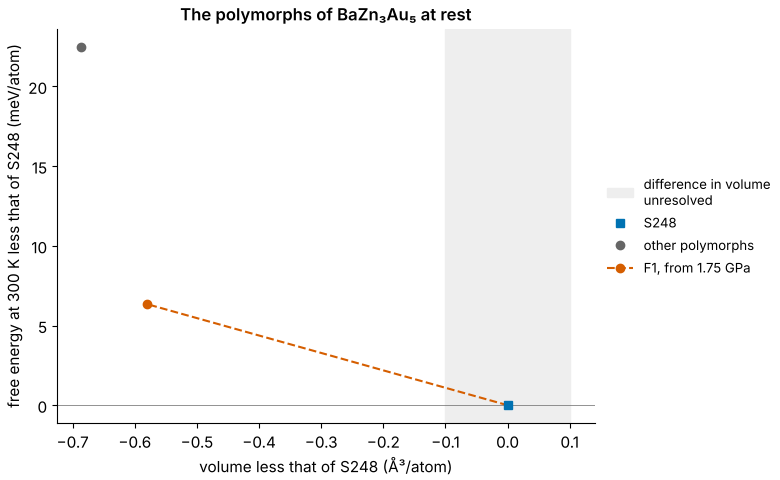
Each polymorph's free energy at 300 K against its static volume, both counted from those of S248. Pressure favours the points to the left. A dashed line leads to each polymorph that takes over, and its steepness is proportional to the pressure at which it does.

First order neglects that two polymorphs may compress differently, so it holds only at a pressure that is small beside the bulk modulus. That of S248 is 90.9 GPa, and the order is followed to a fifth of it, 18.2 GPa. At 300 K, F1 takes over from S248 at 6.34/(0.580 × 6.2415) = 1.75 GPa. Moving their difference in volume by 0.101 either way makes that 1.49 to 2.12 GPa, and each meV per atom of error in their free energies moves it by 0.28 GPa. Allowing for a volume that is up to 0.101 Å³/atom smaller than calculated, S528 might overtake F1 below 18.2 GPa.

### How far to trust it

The thermal terms are the learned potential's and harmonic, which is poor for a polymorph with soft modes, and nothing here measures their error. The volumes are static ones at rest, so thermal expansion is left out. Only polymorphs that were calculated in DFT are compared, so a denser one that is high at rest would be missed, and so would decomposition into other compounds.
